# The orderings of MnV3Pd2F21 on framework F3

The nominal charges in MnV3Pd2F21 are Mn +2, V +5, Pd +2 and F -1. This lists ways in which its elements can be arranged on one framework, each relaxed, atoms and cell together. These energies come from a learned interatomic potential, not from DFT, and are for static structures at zero pressure.

Framework F3 was taken from state S101. In its cell of 54 atoms, V, Mn and Pd share sites, which gives 13860 arrangements. With the shared sites taken as alike it has space group P1, and 1 symmetry operations map the cell on itself. 566 distinct ones were relaxed. A lattice cluster expansion proposed most of them, by importance sampling, but every energy is the potential's own. In 210 the atoms left the framework as they relaxed.

The mean cell, in Å and degrees: a 7.153, b 7.351, c 15.073, α 90.0, β 81.4, γ 89.9
Its other atoms, in fractional coordinates:
F 0.690 0.834 0.716
F 0.974 0.773 0.785
F 0.387 0.845 0.127
F 0.402 0.845 0.295
F 0.667 0.161 0.767
F 0.965 0.042 0.681
F 0.339 0.143 0.213
F 0.076 0.008 0.328
F 0.933 0.175 0.029
F 0.944 0.850 0.487
F 0.712 0.576 0.543
F 0.866 0.597 0.153
F 0.198 0.365 0.689
F 0.262 0.625 0.455
F 0.028 0.343 0.523
F 0.053 0.680 0.997
F 0.456 0.657 0.975
F 0.438 0.356 0.524
F 0.544 0.157 0.032
F 0.543 0.856 0.471
F 0.550 0.071 0.604
F 0.458 0.343 0.899
F 0.544 0.470 0.112
F 0.426 0.150 0.392
F 0.939 0.079 0.854
F 0.006 0.375 0.244
F 0.295 0.676 0.715
F 0.781 0.771 0.295
F 0.227 0.038 0.531
F 0.230 0.383 0.046
F 0.764 0.163 0.465
F 0.771 0.452 0.968
F 0.123 0.691 0.242
F 0.636 0.912 0.881
F 0.056 0.980 0.156
F 0.132 0.488 0.841
F 0.743 0.859 0.040
F 0.875 0.476 0.746
F 0.261 0.977 0.977
F 0.920 0.543 0.384
F 0.049 0.646 0.621
F 0.662 0.457 0.300
The shared sites:
1 0.882 0.568 0.267
2 0.094 0.556 0.737
3 0.235 0.932 0.232
4 0.809 0.979 0.774
5 0.498 0.409 0.005
6 0.491 0.105 0.498
7 0.988 0.597 0.502
8 0.504 0.907 0.003
9 0.996 0.928 0.025
10 0.494 0.606 0.491
11 0.990 0.098 0.503
12 0.990 0.428 0.017

Each line gives the elements on the shared sites in that order, the space group before relaxing if it isn't P1, the number of arrangements that symmetry makes the same as this one, the relaxed volume in Å³/atom, and the energy in meV per atom above the lowest state of MnV3Pd2F21 that the search found. These are the 100 lowest of the 566, in no order.

V V V Pd V V Pd V Pd Pd Mn Mn, ×1, 14.44, +48.2
V V Mn V V V V Mn Pd Pd Pd Pd, ×1, 14.57, +39.3
V Mn V V V V Pd Pd Mn Pd V Pd, ×1, 14.29, +47.8
V V V Mn V V Mn V Pd Pd Pd Pd, ×1, 14.52, +35.3
V V V Pd V V Pd Mn V Pd Mn Pd, ×1, 14.07, +47.3
V V V V V Mn Pd V Pd Pd Mn Pd, ×1, 14.52, +36.6
V V V Mn V V Pd V Pd Pd Pd Mn, ×1, 14.59, +32.6
V V V V V Pd Mn V Pd Pd Pd Mn, ×1, 14.32, +42.8
V Mn V V V V Pd Pd Pd Mn V Pd, ×1, 14.51, +31.8, left the framework
V V V V Mn V V Mn Pd Pd Pd Pd, ×1, 14.51, +23.1
Pd V V V V V Mn Mn Pd Pd Pd V, ×1, 14.30, +47.6
V V V V V V Mn Mn Pd Pd Pd Pd, ×1, 14.66, +6.1
V Mn V V V V V Mn Pd Pd Pd Pd, ×1, 14.83, +35.7
V Pd V V V V V Mn Pd Pd Pd Mn, ×1, 14.23, +43.3
V Pd V V V Pd Mn Mn Pd Pd V V, ×1, 14.15, +45.5, left the framework
V V V V V V Pd Mn Pd Pd Pd Mn, ×1, 14.68, +10.2
V V V Pd V V Mn Mn Pd Pd V Pd, ×1, 14.46, +45.6
V V V V Mn V Pd Pd Mn V Pd Pd, ×1, 14.62, +28.1, left the framework
V Pd V V V V Pd Mn Pd Pd Mn V, ×1, 14.11, +42.6, left the framework
V V V V Mn Pd Mn V Pd V Pd Pd, ×1, 14.60, +48.6
V V V V V Mn V Mn Pd Pd Pd Pd, ×1, 14.49, +22.8
V V V V V V Mn Pd Pd Pd Mn Pd, ×1, 14.61, +22.6
V Pd V V V V Mn Mn Pd Pd V Pd, ×1, 14.45, +48.8
V Pd V V V V Pd V Mn Pd Pd Mn, ×1, 14.34, +47.9
V V V V V Pd V Mn Pd Pd Mn Pd, ×1, 14.53, +32.0
V V V V V Mn Pd Pd Mn V Pd Pd, ×1, 14.65, +37.2
Mn V V V V V Mn Pd V Pd Pd Pd, ×1, 14.35, +36.5
V Pd V V V V Pd Mn Pd Pd V Mn, ×1, 14.03, +49.0
V V V V Mn V Pd V Pd Mn Pd Pd, ×1, 14.54, +39.7
V V V V V V Pd Pd Pd Pd Mn Mn, ×1, 14.17, +20.5
V V V V Pd V Mn Mn Pd Pd V Pd, ×1, 14.37, +45.8
V V V Mn V V Pd Mn Pd Pd Pd V, ×1, 14.56, +31.3
V V Mn V V V Pd V Pd Pd Mn Pd, ×1, 14.84, +44.4
V V Pd V V V Pd Mn Mn Pd Pd V, ×1, 14.45, +36.6, left the framework
Mn V V V V V Pd Pd Mn Pd V Pd, ×1, 14.70, +45.7
V V V V V Pd Mn Mn Pd Pd Pd V, ×1, 14.13, +42.7
V V Mn V V V Mn Pd Pd Pd Pd V, ×1, 14.29, +46.8
Pd V V V V V Mn Mn V Pd Pd Pd, ×1, 14.51, +47.7
V V V V V V Mn Pd Pd Mn Pd Pd, ×1, 14.71, +23.6
V Mn V V V V Pd Mn Pd V Pd Pd, ×1, 14.54, +30.3, left the framework
V V V V Pd V Pd V Pd Pd Mn Mn, ×1, 14.16, +48.7
V V V V V V Pd Pd Mn Pd Pd Mn, ×1, 14.50, +24.7
V V V V Mn V Pd Mn Pd V Pd Pd, ×1, 14.82, +29.3
V V Mn V V V V Pd Pd Pd Mn Pd, ×1, 14.62, +43.3
V V V V V V Mn Pd Mn Pd Pd Pd, ×1, 14.71, +12.3
V V V V Mn V V Pd Mn Pd Pd Pd, ×1, 14.65, +28.3
Mn V V V V V V Mn Pd Pd Pd Pd, ×1, 14.77, +36.3
V Pd V V V V V Pd Mn Pd Pd Mn, ×1, 14.45, +48.6
V V V V Mn V Pd V Pd Pd Mn Pd, ×1, 14.41, +38.4
V Pd V V V V Mn Mn Pd V Pd Pd, ×1, 14.51, +38.5
V V V V V V Pd Pd Pd Mn Pd Mn, ×1, 14.55, +28.3, left the framework
V V V V V Pd Pd V Mn Pd Pd Mn, ×1, 14.50, +38.2
Mn V V V V V Mn V Pd Pd Pd Pd, ×1, 14.73, +37.9
V V V V V Pd Mn Mn Pd Pd V Pd, ×1, 14.46, +47.6
V V V Mn V V Pd Mn Pd Pd V Pd, ×1, 14.50, +38.7
V V Pd V V V Mn Mn V Pd Pd Pd, ×1, 14.70, +38.1
V V V V V V Pd Mn Pd Pd Mn Pd, ×1, 14.50, +17.1
V V V V Pd V Mn Mn Pd Pd Pd V, ×1, 14.21, +44.5
V Pd V V V V Mn Mn Pd Pd Pd V, ×1, 14.22, +44.0
V V V V V Mn V Pd Pd Pd Pd Mn, ×1, 14.12, +36.5
V V V V Pd V Pd Pd V Mn Pd Mn, ×1, 14.54, +42.6
V V V Mn V V V Pd Pd Pd Mn Pd, ×1, 14.43, +44.4
V V V V V Pd Mn V Mn Pd Pd Pd, ×1, 14.57, +42.8
V V Mn V V V Pd Pd V Mn Pd Pd, ×1, 14.94, +48.0
V V V Pd V V Mn Mn V Pd Pd Pd, ×1, 14.53, +38.1
V V V V V V Pd Mn Pd Mn Pd Pd, ×1, 14.57, +22.1
Pd V V V V V Pd Pd Pd Mn V Mn, ×1, 14.15, +40.6, left the framework
V Pd V V V V V Mn Mn Pd Pd Pd, ×1, 14.51, +47.1
V V V V V Mn Pd Pd Pd Mn Pd V, ×1, 14.37, +45.4, left the framework
V V V Mn V V V Pd Mn Pd Pd Pd, ×1, 15.16, +34.3
V V V V V V Pd Mn Mn Pd Pd Pd, ×1, 14.69, +20.1
V V V V V Pd Mn Mn Pd V Pd Pd, ×1, 14.77, +31.1
V V V V V Mn Mn V Pd Pd Pd Pd, ×1, 14.51, +23.2
Pd V V V V V Mn Pd V Pd Pd Mn, ×1, 14.65, +39.1
V V V V Mn V Pd Mn V Pd Pd Pd, ×1, 14.80, +38.4
Pd V V V V V Mn Mn Pd V Pd Pd, ×1, 14.79, +42.2
V Pd V V V V Pd Mn V Pd Pd Mn, ×1, 14.18, +48.5
V Mn V V V V Pd Mn V Pd Pd Pd, ×1, 14.54, +48.5
Pd V V V V V V Pd Mn Pd Pd Mn, ×1, 14.44, +42.1
V V Pd V V V Mn Mn Pd Pd Pd V, ×1, 14.34, +43.2
V V V V V V Pd Pd Pd Mn Mn Pd, ×1, 14.44, +17.6
V V V V Pd V Mn Mn V Pd Pd Pd, ×1, 14.64, +40.8
V V V V Pd V Pd Mn V Pd Pd Mn, ×1, 14.57, +36.0
V V V Pd V V V Mn Mn Pd Pd Pd, ×1, 14.63, +38.0
V V V Mn V V Pd Pd Mn Pd V Pd, ×1, 14.44, +40.3
V Pd V V V V Mn Mn V Pd Pd Pd, ×1, 14.32, +45.5
V V V V Mn V Mn V Pd Pd Pd Pd, ×1, 14.52, +24.1
V V V V Mn V Pd Pd Mn Pd Pd V, ×1, 14.53, +32.6
V Mn V V V V Mn V Pd Pd Pd Pd, ×1, 14.71, +35.0
V V Mn V V V V Pd Pd Pd Pd Mn, ×1, 14.42, +42.6
V V V V V V Pd Pd Mn Pd Mn Pd, ×1, 14.72, +23.6
V Mn V V V V Pd Pd Pd Pd Mn V, ×1, 14.36, +44.5, left the framework
V V V Pd V V Mn Mn Pd Pd Pd V, ×1, 14.32, +43.5
V V V V V Pd Pd Pd V Mn Mn Pd, ×1, 14.26, +36.1, left the framework
V V V V Pd V Pd Mn Mn V Pd Pd, ×1, 14.69, +36.3, left the framework
V V Mn V V V Mn V Pd Pd Pd Pd, ×1, 14.43, +39.1
V V V V V V Pd Pd Mn Mn Pd Pd, ×1, 14.57, +17.7
V Mn V V V Mn Pd V Pd V Pd Pd, ×1, 15.17, +48.9
V V V V V V Mn Pd Pd Pd Pd Mn, ×1, 14.39, +17.0
V V V Mn V V V Mn Pd Pd Pd Pd, ×1, 14.96, +35.4

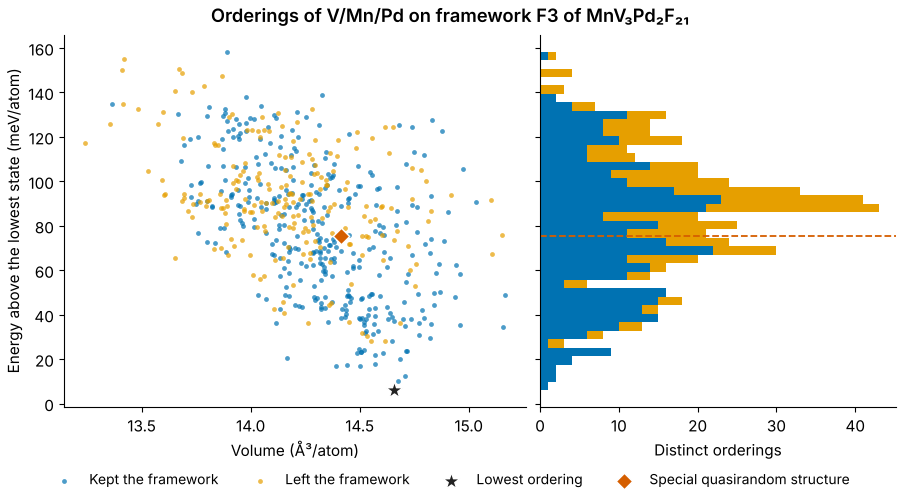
A sample of 566 orderings of V/Mn/Pd in the 54-atom cell of framework F3, weighted towards low energies, lies from +6.1 to +158.4 meV/atom once relaxed. The special quasirandom structure lies at +75.6. In 210 the atoms left the framework.
